# Piezoelectricity, polarisation and second harmonics: LiSn2Pd2Cl9, polymorph S1

The nominal charges in LiSn2Pd2Cl9 are Li +1, Sn +2, Pd +2 and Cl -1.

## Strained cells

The point group 1 has no inversion centre, so a strain can polarise the crystal. The relaxed cell was strained in each of the six ways, in both senses, with the atoms held at their fractional places. Each cell gave its polarisation as a Berry phase, its stress and its forces, in r²SCAN+rVV10 in our DFT code, on a mesh of 6×5×4 k-points. Shears are engineering strains, and a positive stress is a tension. The phases are along the cell's three vectors, in cycles, and only their changes mean anything. For each cell our DFT code printed the axis, the mesh, and the electronic, ionic and total phases, and returned the stress in GPa, as xx, yy, zz, yz, xz and xy, and the forces in eV/Å:

```
strain xx +1%
b1 6×5×4 -0.56602998 67.79719865 67.23116867
b2 6×5×4 -0.50995263 73.75644096 73.24648832
b3 6×5×4 -0.90048358 59.70347237 58.80298879
stress 0.9391 0.3324 0.3123 0.0236 -0.1000 0.0214
Li1 -0.00814 -0.00873 0.00325
Cl1 0.05665 -0.02122 0.00127
Cl2 -0.04870 -0.01119 -0.03623
Cl3 0.02009 0.01482 -0.02656
Cl4 0.03996 0.01775 0.04807
Cl5 0.15155 0.03345 0.02549
Cl6 0.20948 -0.09200 -0.02367
Cl7 -0.07078 0.01383 0.02480
Cl8 -0.15733 -0.03034 -0.02837
Cl9 -0.22073 -0.01742 0.07025
Pd1 0.01630 0.00072 0.00675
Pd2 -0.02671 0.00492 0.02923
Sn1 0.13862 0.00964 -0.09391
Sn2 -0.10026 0.08578 -0.00036

strain xx -1%
b1 6×5×4 -0.56453243 67.79719865 67.23266622
b2 6×5×4 -0.50811408 73.75644096 73.24832688
b3 6×5×4 -0.90255812 59.70347237 58.80091425
stress -1.0155 -0.3609 -0.3425 -0.0261 0.1131 -0.0285
Li1 0.01227 0.01070 -0.00343
Cl1 -0.06007 0.02361 -0.00212
Cl2 0.05024 0.01135 0.03960
Cl3 -0.02083 -0.01582 0.02693
Cl4 -0.04288 -0.02053 -0.05308
Cl5 -0.16004 -0.04036 -0.02836
Cl6 -0.22901 0.10292 0.02809
Cl7 0.07272 -0.01175 -0.02914
Cl8 0.16817 0.03805 0.03042
Cl9 0.23819 0.02157 -0.07925
Pd1 -0.02027 -0.00149 -0.00785
Pd2 0.02958 -0.00610 -0.03003
Sn1 -0.15146 -0.01653 0.10893
Sn2 0.11339 -0.09560 -0.00071

strain yy +1%
b1 6×5×4 -0.56470720 67.79719865 67.23249145
b2 6×5×4 -0.50336481 73.75644096 73.25307615
b3 6×5×4 -0.90085384 59.70347237 58.80261853
stress 0.3324 0.8795 0.2482 -0.0948 0.0538 -0.0613
Li1 -0.00920 0.01104 0.01639
Cl1 0.05135 -0.13836 0.03845
Cl2 -0.02374 -0.01973 -0.01930
Cl3 0.03860 0.16615 -0.07348
Cl4 0.03023 0.02781 0.05150
Cl5 0.12274 -0.10508 0.06741
Cl6 0.03896 -0.03755 -0.00480
Cl7 -0.04119 0.04137 0.01407
Cl8 -0.11324 0.12859 -0.05624
Cl9 -0.01760 0.00481 0.00527
Pd1 -0.01620 -0.01275 0.01275
Pd2 0.02279 -0.01246 -0.02685
Sn1 -0.02852 0.05640 -0.07365
Sn2 -0.05495 -0.11024 0.04846

strain yy -1%
b1 6×5×4 -0.56579963 67.79719865 67.23139903
b2 6×5×4 -0.51477917 73.75644096 73.24166179
b3 6×5×4 -0.90218669 59.70347237 58.80128569
stress -0.3610 -0.9661 -0.2711 0.1142 -0.0596 0.0731
Li1 0.01116 -0.01114 -0.01671
Cl1 -0.05599 0.15541 -0.04433
Cl2 0.02534 0.01987 0.02253
Cl3 -0.04282 -0.18550 0.07812
Cl4 -0.03392 -0.02840 -0.05697
Cl5 -0.13166 0.11573 -0.07303
Cl6 -0.04219 0.03914 0.00679
Cl7 0.04150 -0.04667 -0.01384
Cl8 0.12084 -0.14212 0.06147
Cl9 0.01697 -0.00599 -0.00621
Pd1 0.01579 0.01411 -0.01295
Pd2 -0.01882 0.01456 0.02594
Sn1 0.03556 -0.06650 0.08351
Sn2 0.05823 0.12752 -0.05429

strain zz +1%
b1 6×5×4 -0.56379654 67.79719865 67.23340211
b2 6×5×4 -0.51123856 73.75644096 73.24520240
b3 6×5×4 -0.90347499 59.70347237 58.79999739
stress 0.3117 0.2495 0.8351 0.0831 -0.0530 0.0628
Li1 0.01686 0.00782 -0.00023
Cl1 0.00256 -0.02221 0.02089
Cl2 -0.07523 -0.05486 -0.14304
Cl3 0.03181 0.00840 -0.08554
Cl4 0.06949 0.04088 0.13890
Cl5 0.02485 -0.00034 0.01014
Cl6 0.00521 0.00147 -0.01237
Cl7 -0.06469 0.00744 0.00448
Cl8 -0.02316 0.01552 -0.02289
Cl9 -0.02846 -0.00857 0.02650
Pd1 0.02634 -0.00743 -0.14079
Pd2 -0.03785 -0.00652 0.07964
Sn1 -0.07549 -0.01833 0.05753
Sn2 0.12776 0.03674 0.06680

strain zz -1%
b1 6×5×4 -0.56687867 67.79719865 67.23031998
b2 6×5×4 -0.50677728 73.75644096 73.24966368
b3 6×5×4 -0.89947762 59.70347237 58.80399476
stress -0.3432 -0.2696 -0.9129 -0.0962 0.0594 -0.0690
Li1 -0.01702 -0.00761 -0.00106
Cl1 -0.00283 0.02580 -0.02368
Cl2 0.08307 0.06029 0.15650
Cl3 -0.03571 -0.00648 0.09259
Cl4 -0.07767 -0.04679 -0.15073
Cl5 -0.02427 -0.00103 -0.01029
Cl6 -0.00751 -0.00080 0.01473
Cl7 0.06693 -0.00592 -0.00437
Cl8 0.02246 -0.01506 0.02421
Cl9 0.02820 0.00947 -0.02750
Pd1 -0.03034 0.00768 0.15556
Pd2 0.04603 0.00734 -0.08583
Sn1 0.09042 0.01597 -0.06791
Sn2 -0.14176 -0.04287 -0.07221

strain yz +2%
b1 6×5×4 -0.56397850 67.79719865 67.23322015
b2 6×5×4 -0.50886000 73.75644096 73.24758096
b3 6×5×4 -0.90353903 59.70347237 58.79993334
stress 0.0394 -0.2234 0.1673 0.4133 0.1328 0.0711
Li1 0.02667 0.02533 -0.00434
Cl1 -0.02864 0.05904 -0.03746
Cl2 -0.05171 -0.03721 -0.11336
Cl3 -0.01889 -0.08158 0.00624
Cl4 0.05081 0.11097 0.09457
Cl5 0.01246 0.10849 -0.00870
Cl6 0.02413 -0.01592 -0.00745
Cl7 0.01336 -0.00478 -0.00700
Cl8 -0.01043 -0.10209 0.01167
Cl9 0.01254 0.02365 -0.01757
Pd1 -0.00044 -0.03378 -0.01265
Pd2 0.01806 0.00670 0.00118
Sn1 -0.06283 -0.14524 -0.02294
Sn2 0.01493 0.08641 0.11782

strain yz -2%
b1 6×5×4 -0.56661892 67.79719865 67.23057974
b2 6×5×4 -0.50932069 73.75644096 73.24712027
b3 6×5×4 -0.89952138 59.70347237 58.80395099
stress -0.0598 0.1937 -0.1904 -0.4099 -0.1416 -0.0766
Li1 -0.02543 -0.02513 0.00322
Cl1 0.02741 -0.05174 0.03409
Cl2 0.05662 0.03883 0.12059
Cl3 0.01643 0.07607 -0.00414
Cl4 -0.06091 -0.11543 -0.10845
Cl5 -0.01495 -0.10652 0.00695
Cl6 -0.02618 0.01591 0.00875
Cl7 -0.01168 0.00563 0.00804
Cl8 0.01259 0.09758 -0.00966
Cl9 -0.01471 -0.02420 0.01704
Pd1 0.00052 0.03440 0.01229
Pd2 -0.01557 -0.00484 -0.00087
Sn1 0.07367 0.14369 0.03703
Sn2 -0.01782 -0.08426 -0.12487

strain xz +2%
b1 6×5×4 -0.56132046 67.79719865 67.23587819
b2 6×5×4 -0.51014566 73.75644096 73.24629530
b3 6×5×4 -0.90446036 59.70347237 58.79901201
stress -0.2405 0.1047 -0.1441 0.1362 0.6500 0.0407
Li1 0.00796 0.02988 0.02171
Cl1 -0.01339 -0.02669 0.00792
Cl2 -0.07068 -0.05191 -0.14686
Cl3 -0.05053 -0.01590 0.07295
Cl4 0.11041 0.05783 0.15894
Cl5 0.05515 0.01637 0.03344
Cl6 -0.02659 0.01106 0.02725
Cl7 0.03975 0.01215 -0.10887
Cl8 -0.05346 0.00904 -0.03994
Cl9 0.15649 0.00631 -0.07042
Pd1 -0.04068 -0.00433 0.06229
Pd2 0.11629 0.00896 -0.12352
Sn1 -0.18089 -0.07226 -0.17426
Sn2 -0.04983 0.01949 0.27938

strain xz -2%
b1 6×5×4 -0.56903100 67.79719865 67.22816765
b2 6×5×4 -0.50783969 73.75644096 73.24860126
b3 6×5×4 -0.89869485 59.70347237 58.80477752
stress 0.1858 -0.1218 0.0805 -0.1382 -0.6323 -0.0529
Li1 -0.00824 -0.02932 -0.02126
Cl1 0.01405 0.02812 -0.00817
Cl2 0.07844 0.05713 0.15835
Cl3 0.04766 0.01549 -0.06697
Cl4 -0.11876 -0.06480 -0.17514
Cl5 -0.05734 -0.02029 -0.03281
Cl6 0.02120 -0.00921 -0.02530
Cl7 -0.02815 -0.00825 0.10138
Cl8 0.05663 -0.00753 0.03860
Cl9 -0.14532 -0.00247 0.06528
Pd1 0.04177 0.00529 -0.06177
Pd2 -0.10635 -0.00772 0.11143
Sn1 0.17698 0.07195 0.18804
Sn2 0.02742 -0.02836 -0.27165

strain xy +2%
b1 6×5×4 -0.56951289 67.79719865 67.22768576
b2 6×5×4 -0.50827332 73.75644096 73.24816763
b3 6×5×4 -0.90077160 59.70347237 58.80270077
stress 0.0228 -0.1574 0.1219 0.0758 0.0438 0.6176
Li1 -0.00369 -0.01159 0.01403
Cl1 -0.04379 0.10366 -0.02415
Cl2 -0.02552 -0.04703 -0.05416
Cl3 0.04422 0.07236 -0.01956
Cl4 0.03982 0.05899 0.05093
Cl5 0.06892 0.22238 0.01370
Cl6 -0.20389 0.10506 0.02340
Cl7 0.01611 -0.05940 0.01855
Cl8 -0.04847 -0.18745 -0.00959
Cl9 -0.04635 -0.04824 0.01329
Pd1 -0.02565 -0.00738 0.00817
Pd2 -0.00138 -0.02116 0.02406
Sn1 0.03278 -0.06447 -0.07119
Sn2 0.19690 -0.11572 0.01252

strain xy -2%
b1 6×5×4 -0.56111565 67.79719865 67.23608300
b2 6×5×4 -0.50974678 73.75644096 73.24669418
b3 6×5×4 -0.90221555 59.70347237 58.80125683
stress -0.0768 0.1110 -0.1415 -0.0721 -0.0505 -0.6111
Li1 0.00645 0.01297 -0.01464
Cl1 0.04001 -0.09614 0.02123
Cl2 0.02705 0.04702 0.05757
Cl3 -0.04361 -0.07653 0.01981
Cl4 -0.04439 -0.05899 -0.05860
Cl5 -0.09171 -0.21716 -0.02312
Cl6 0.18565 -0.09806 -0.01864
Cl7 -0.01607 0.05754 -0.01838
Cl8 0.06527 0.18158 0.01716
Cl9 0.04847 0.04664 -0.01416
Pd1 0.02738 0.00979 -0.00829
Pd2 0.00751 0.01768 -0.02315
Sn1 -0.02868 0.05987 0.08113
Sn2 -0.18332 0.11380 -0.01791
```

A change of one cycle is a polarisation of one electron's charge times that vector over the volume. For the strain yy the phases change by 0.00109, 0.01141, 0.00133 over 2%. Multiplying by the unstrained vectors, dividing by 367.96 Å³ and by the strain, and taking 1 e/Å² as 16.022 C/m² gives 0.071, 0.160, 0.027 C/m² along x, y and z. Here and below a 3×6 matrix has the polarisation along x, y and z as rows and the strains xx, yy, zz, yz, xz and xy as columns. With the atoms held, and averaged over the symmetry, the piezoelectric tensor e in C/m² is:

```
-0.014   0.071  -0.003   0.006   0.029  -0.050
-0.021   0.160  -0.070  -0.001  -0.022   0.012
 0.042   0.027  -0.080  -0.040  -0.058   0.014
```

Real atoms don't stay put. The strain's forces on them, Λ, shift them by Φ⁻¹Λ, where Φ is the force constants, and the Born charges turn those shifts into a polarisation. The shifts, in Å for a strain of 1, are the following for one atom of each site, along x, y and z:

| Site | xx | yy | zz | yz | xz | xy |
| --- | --- | --- | --- | --- | --- | --- |
| Li1 | -0.85 0.14 -0.16 | -0.18 0.49 1.13 | 0.51 -0.89 1.21 | 0.02 1.90 -0.39 | 0.94 0.31 0.59 | -0.02 -0.36 0.59 |
| Cl1 | 0.97 0.17 -0.45 | 0.52 -2.41 -0.31 | -0.41 -0.18 0.56 | 0.10 1.34 0.00 | 0.45 -0.17 -0.71 | 0.03 0.98 -0.05 |
| Cl2 | -0.96 0.13 0.65 | -1.13 0.06 0.02 | -0.68 -1.44 -0.42 | -0.35 -0.65 -0.81 | -0.26 -0.81 -1.02 | -0.66 -0.91 0.03 |
| Cl3 | 1.62 0.10 -0.17 | 0.20 1.93 -0.80 | 0.69 0.08 -2.83 | 0.33 -1.80 0.32 | -2.04 -0.12 0.54 | 0.77 0.41 -0.05 |
| Cl4 | -0.39 0.37 0.47 | 0.28 -0.66 0.70 | 0.20 -0.54 2.49 | 0.55 2.44 -0.22 | 1.75 -0.03 0.38 | 0.28 0.73 -0.02 |
| Cl5 | 1.64 0.87 0.21 | 0.77 -0.68 1.86 | -0.04 0.39 0.18 | -0.03 -0.02 0.17 | -0.03 0.03 0.31 | 0.57 1.31 0.69 |
| Cl6 | 2.12 -1.33 -0.68 | -0.49 -1.26 -0.67 | 0.79 0.70 -1.53 | -0.32 -1.83 0.03 | -0.81 0.39 1.08 | -0.98 0.79 -0.32 |
| Cl7 | -1.82 -0.29 0.16 | -0.09 1.09 0.32 | -1.19 -0.16 0.49 | -0.06 0.30 -0.13 | 0.70 0.28 -0.56 | -0.02 -1.00 0.37 |
| Cl8 | -1.46 -0.01 -0.18 | -0.87 1.44 -2.22 | -0.01 0.47 -1.29 | -0.08 -1.07 0.13 | -0.71 -0.02 -0.48 | -0.02 -0.92 -0.44 |
| Cl9 | -1.99 -1.23 0.04 | 0.67 -0.13 0.70 | -0.50 -0.44 1.00 | 0.08 1.31 0.37 | 1.38 0.19 0.06 | -0.18 -1.64 -0.45 |
| Pd1 | 0.39 0.27 -0.12 | 0.07 0.15 -0.31 | 0.11 0.51 -1.23 | 0.01 -0.72 0.21 | -0.58 0.10 0.11 | 0.33 0.18 -0.07 |
| Pd2 | -0.05 0.41 0.32 | -0.01 0.41 -0.08 | 0.02 0.68 0.61 | -0.09 -0.56 0.03 | -0.18 -0.01 -0.34 | 0.12 0.04 0.14 |
| Sn1 | -0.15 0.13 -0.13 | 0.51 -0.38 -0.12 | -0.51 0.12 0.83 | 0.03 0.66 0.22 | 0.53 0.20 -0.17 | 0.00 0.21 -0.21 |
| Sn2 | 0.93 0.28 0.06 | -0.24 -0.05 -0.23 | 1.02 0.70 -0.07 | -0.20 -1.31 0.05 | -1.14 -0.35 0.22 | -0.22 0.19 -0.22 |

They add this to e, in C/m²:

```
 0.049  -0.021   0.078  -0.025  -0.082   0.090
 0.125   0.006   0.144  -0.011   0.005   0.036
-0.057  -0.016   0.173   0.078   0.083  -0.001
```

So the whole tensor is:

```
 0.035   0.050   0.075  -0.019  -0.053   0.040
 0.104   0.166   0.075  -0.012  -0.017   0.048
-0.015   0.011   0.093   0.037   0.025   0.014
```

Its largest entry has a size of 0.17 ± 0.01 C/m². None of the tests changes it in these digits. With the field's response in HSE06 instead it is 0.16 C/m², which the error bar leaves out.

The same shifts lower the elastic constants by ΛᵀΦ⁻¹Λ/V, from a mean of 92.5 GPa for C₁₁, C₂₂ and C₃₃ with the atoms held to 20.1. At zero field, in GPa, they are:

```
17.8   8.6   8.5  -0.7  -1.8  -2.0
 8.6  21.1   7.8  -0.1  -1.3   2.3
 8.5   7.8  21.5   2.7  -3.5   0.2
-0.7  -0.1   2.7   6.7   0.5  -2.5
-1.8  -1.3  -3.5   0.5   7.7   0.0
-2.0   2.3   0.2  -2.5   0.0   5.8
```

The response to a stress is d = e C⁻¹, in pC/N:

```
 1.09   0.04   2.17  -0.60  -5.53   6.95
 4.67   5.29  -0.77   2.37  -0.67   8.85
-2.13  -0.78   5.75   3.90   4.98   3.42
```

Over all directions, the largest longitudinal coefficient, the charge on two faces for a force across them, is 9.7 ± 0.1 pC/N, along (0.63, 0.78, -0.06). Worked out again, it changes by 0.10 with every frequency raised by 0.04%, as the tests moved the first frozen mode, with its noise added in quadrature; by 0.01 with the Born charges raised by the program's estimate of their error. In quadrature those give 0.10. With the field's response in HSE06 instead it is 9.2 pC/N, which the error bar leaves out. The strained cells' mesh, cutoff and step weren't tested, and aren't in these error bars. In Kelvin's form, which doubles the shear constants, the lowest eigenvalue of the elastic constants is 4.2 GPa.

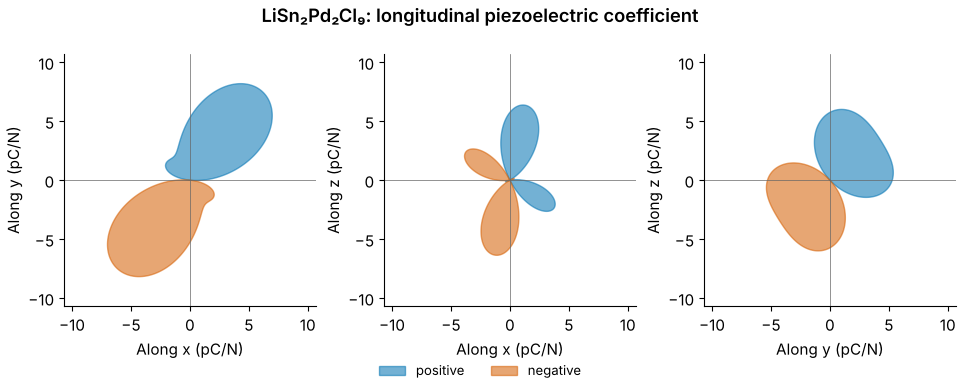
The longitudinal piezoelectric coefficient of polymorph S1 of LiSn2Pd2Cl9 in the three Cartesian planes. The distance from the centre is its size along that direction, and the colour its sign. A plane that looks empty has almost none.

## Polarisation

The point group 1 is polar. A polarisation has a meaning only against a non-polar reference, and the nearest centrosymmetric arrangement that was found in this cell needs an atom to move by 1.56 Å, so none is given.

## Second harmonics

Third-order perturbation theory in r²SCAN gives the electrons' static second-order susceptibility, half of which is the second-harmonic tensor. In pm/V, with the harmonic's polarisation as rows and the pump's pairs xx, yy, zz, yz, xz and xy as columns, it returned the susceptibility:

```
-0.6259   4.4737   3.3544   1.2751  -2.9337  -1.4585
-1.4585  -0.2880   3.4599  -8.4395   1.2751   4.4737
-2.9337  -8.4395  14.0557   3.4599   3.3544   1.2751
```

Halved and averaged over the symmetry, that is:

```
-0.313   2.237   1.677   0.638  -1.467  -0.729
-0.729  -0.144   1.730  -4.220   0.638   2.237
-1.467  -4.220   7.028   1.730   1.677   0.638
```

The largest static second-harmonic coefficient is d₃₃ = 7.03 ± 0.12 pm/V, and the root mean square for a powder is 4.28. That error bar is the program's own estimate, and leaves out the cutoff and the relaxation's tolerance, which can matter more. These are the limits at long wavelength. The indices' dispersion, which decides whether the phases can be matched, isn't included.

The error bars are numerical, and rounded up. They leave out the functional's own error, which is usually the larger, and all effects of temperature.

These are this log's own runs. The modes and the unstrained crystal's tensors are from those of the earlier logs, whose wall times name their builds.

```
Our DFT code, r²SCAN+rVV10, the stress and forces of a strained cell: 14 atoms (P1 at rest), 6×5×4 k-points, 500 eV, 9 s (median of 12 runs) on one NVIDIA H100 GPU
```

## Limits

All values are at 0 K, for a single domain.
